# Powder patterns and thermal motion: KRbV3AgO9, polymorph F1

DFT here is VASP in r²SCAN+rVV10.

The nominal charges in KRbV3AgO9 are K +1, Rb +1, V +5, Ag +1 and O -2.

The phonons here are calculated in the learned interatomic potential that was used for the structure search.

A powder pattern is how a laboratory would recognise the phase. The lines' places follow from the cell by Bragg's law, λ = 2d sin θ, and their strengths from the structure factor F = Σ f·exp(−2π² g·U·g)·exp(2πi g·r), summed over the atoms. Here g is the reciprocal vector of length 1/d, r an atom's place, U its tensor of mean square displacements, and f its scattering strength. For X-rays f starts at the atomic number and falls with sin θ/λ, and for neutrons it's a fixed length, which doesn't grow with the atomic number. Both come from standard tables for neutral, natural atoms. The wavelength is set to λ = 1.5406 Å (copper Kα₁) throughout.

Polymorph F1 is an ensemble of orderings. Patterns were simulated for ordering F1-1 (C2/c, 60 atoms), ordering F1-3 (P1, 60 atoms) and ordering F1-11 (C2, 60 atoms), which stand for 81%, 14% and 5% of its weight at 300 K, each for itself and for any uncalculated orderings that are assigned to it. The drawn pattern is their sum with those weights. Each is a periodic ordering, so disorder within a crystal isn't included.

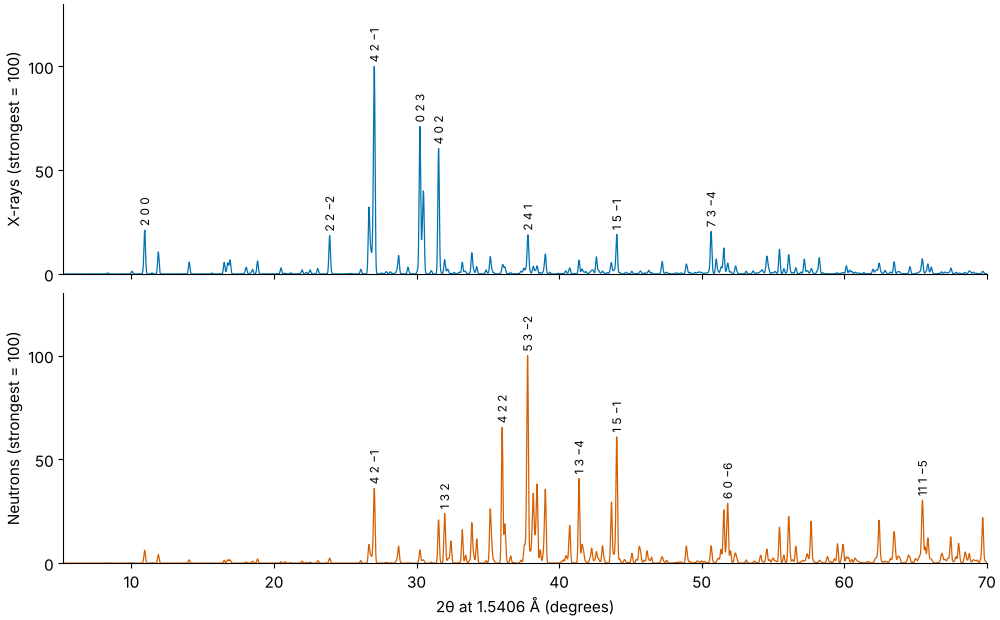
The calculated powder pattern of ordering F1-1, ordering F1-3 and ordering F1-11, added by their weights as separate crystallites, for X-rays (top) and neutrons (bottom). Lines are given a full width of 0.12°, and some strong peaks are labelled, in the conventional cell of ordering F1-1, by the reflection that adds the most at their top.

## Ordering F1-1

DFT's static cell, in C2/c, has a = 17.125, b = 10.344 and c = 11.157 Å, with α = 90.0°, β = 108.3° and γ = 90.0°. The thermal strain comes from the learned potential's phonons in twelve strained cells. To first order it is the elastic compliance times Σ E·γ/V, where E is a mode's energy with its zero-point part, γ its Grüneisen tensor and V the volume. At 300 K that gives −0.72%, 1.24% and 1.16% along a, b and c. The cell then has a = 17.001, b = 10.472 and c = 11.286 Å, with α = 90.0°, β = 108.0° and γ = 90.0°, which is 1.8% larger in volume. The fractional coordinates are left as DFT's.

### Thermal motion

An atom of mass m has U = Σ E·e·e*/(m·ω²), averaged over the mesh's wave vectors and summed over the branches, where E is a mode's energy with its zero-point part and e the atom's part of its eigenvector. These come from the learned potential's harmonic phonons, on a mesh of 6×6×6. A finite mesh misses a little of the longest waves' motion. At 300 K the distinct sites have the following, in Å², with B = 8π²U for the mean.

| Element and Wyckoff letter | x | y | z | Least U | Middle | Greatest | Mean U | B |
| --- | --- | --- | --- | --- | --- | --- | --- | --- |
| O f | 0.8854 | 0.0090 | 0.4955 | 0.0139 | 0.0352 | 0.0486 | 0.0326 | 2.57 |
| O f | 0.7627 | 0.0146 | 0.6787 | 0.0144 | 0.0252 | 0.0441 | 0.0279 | 2.20 |
| O f | 0.4410 | 0.9673 | 0.8530 | 0.0141 | 0.0277 | 0.0486 | 0.0301 | 2.38 |
| O f | 0.2935 | 0.7349 | 0.3922 | 0.0105 | 0.0184 | 0.0261 | 0.0183 | 1.45 |
| O f | 0.3725 | 0.7246 | 0.7734 | 0.0103 | 0.0160 | 0.0260 | 0.0174 | 1.38 |
| O f | 0.4622 | 0.7483 | 0.5520 | 0.0101 | 0.0213 | 0.0299 | 0.0204 | 1.61 |
| O f | 0.4196 | 0.6399 | 0.3063 | 0.0152 | 0.0231 | 0.0255 | 0.0213 | 1.68 |
| O f | 0.7342 | 0.1712 | 0.8548 | 0.0145 | 0.0235 | 0.0268 | 0.0216 | 1.71 |
| O f | 0.6022 | 0.8177 | 0.4800 | 0.0133 | 0.0211 | 0.0270 | 0.0205 | 1.62 |
| K e | 0.5000 | 0.5565 | 0.7500 | 0.0151 | 0.0202 | 0.0261 | 0.0205 | 1.62 |
| K e | 0.5000 | 0.1623 | 0.7500 | 0.0159 | 0.0165 | 0.0318 | 0.0214 | 1.69 |
| V f | 0.3906 | 0.6518 | 0.4332 | 0.0101 | 0.0126 | 0.0168 | 0.0132 | 1.04 |
| V f | 0.7689 | 0.1633 | 0.7324 | 0.0099 | 0.0124 | 0.0168 | 0.0130 | 1.03 |
| V f | 0.4367 | 0.8194 | 0.9025 | 0.0092 | 0.0125 | 0.0156 | 0.0125 | 0.98 |
| Rb f | 0.6603 | 0.0553 | 0.4155 | 0.0146 | 0.0160 | 0.0395 | 0.0234 | 1.85 |
| Ag f | 0.8236 | 0.8531 | 0.5836 | 0.0164 | 0.0200 | 0.0298 | 0.0221 | 1.74 |

| T (K) | Mean U of O | Mean U of K | Mean U of V | Mean U of Rb | Mean U of Ag |
| --- | --- | --- | --- | --- | --- |
| 0 | 0.0050 | 0.0039 | 0.0020 | 0.0029 | 0.0025 |
| 100 | 0.0093 | 0.0078 | 0.0048 | 0.0082 | 0.0077 |
| 200 | 0.0161 | 0.0142 | 0.0088 | 0.0157 | 0.0148 |
| 300 | 0.0233 | 0.0209 | 0.0129 | 0.0234 | 0.0221 |
| 400 | 0.0307 | 0.0277 | 0.0170 | 0.0311 | 0.0294 |
| 600 | 0.0455 | 0.0414 | 0.0254 | 0.0465 | 0.0440 |
| 900 | 0.0680 | 0.0619 | 0.0380 | 0.0698 | 0.0659 |

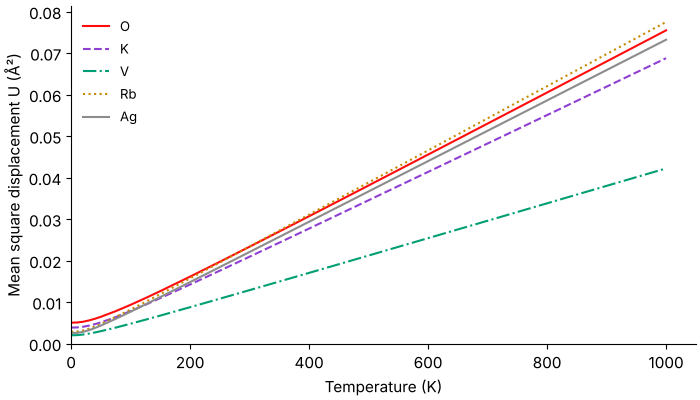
The harmonic mean square displacement along one direction in ordering F1-1, averaged over directions and over each element's atoms. What remains at 0 K is zero-point motion.

### The strongest X-ray line, worked through

For 4 2 −1, d = 3.2949 Å, so 2θ = 27.04° and sin θ/λ = 0.1517 per Å. Each element's sum is over its atoms in the calculated cell of 60, and holds their phases and thermal factors.

| Element | f (electrons) | Sum, real part | Imaginary part |
| --- | --- | --- | --- |
| O | 6.44 | −5.011 | 0.000 |
| K | 15.19 | −2.955 | 0.000 |
| V | 18.60 | −8.050 | 0.000 |
| Rb | 31.59 | −2.399 | 0.000 |
| Ag | 41.05 | −3.575 | 0.000 |

Adding f times each sum gives |F| = 449.4 electrons. The line's strength is |F|² times the number of equivalent reflections, 4, times the Lorentz and polarisation factor (1 + cos²2θ)/(sin²θ·cos θ) = 33.7. Neutrons have the same form without the factor 1 + cos²2θ.

### Lines

From 2θ = 3.1° to 70°, 156 distinct reflections reach 1% of the strongest for X-rays or for neutrons. These are the 150 strongest. Reflections that overlap are listed apart.

| h k l | d (Å) | 2θ (°) | Equivalents | X-ray F (electrons) | X-ray strength (strongest = 100) | Neutron F (fm) | Neutron strength (strongest = 100) |
| --- | --- | --- | --- | --- | --- | --- | --- |
| 2 0 0 | 8.0828 | 10.94 | 2 | 113.9 | 20.7 | 18.0 | 6.4 |
| 1 1 −1 | 7.4413 | 11.88 | 4 | 57.5 | 8.9 | 10.4 | 3.6 |
| 1 1 1 | 6.2998 | 14.05 | 4 | 50.2 | 4.8 | 7.6 | 1.4 |
| 0 0 2 | 5.3660 | 16.51 | 2 | 91.5 | 5.8 | 13.2 | 1.5 |
| 2 0 −2 | 5.2881 | 16.75 | 2 | 84.4 | 4.8 | 13.9 | 1.6 |
| 0 2 0 | 5.2359 | 16.92 | 2 | 91.7 | 5.5 | 12.7 | 1.4 |
| 3 1 −1 | 4.9067 | 18.06 | 4 | 50.9 | 3.0 | 6.1 | 0.5 |
| 3 1 0 | 4.7914 | 18.50 | 4 | 44.3 | 2.1 | 8.4 | 1.0 |
| 0 2 1 | 4.7057 | 18.84 | 4 | 74.6 | 5.9 | 12.0 | 2.0 |
| 2 2 −1 | 4.3303 | 20.49 | 4 | 54.3 | 2.6 | 7.3 | 0.6 |
| 4 0 0 | 4.0414 | 21.98 | 2 | 73.5 | 2.1 | 14.4 | 1.0 |
| 2 0 2 | 3.9433 | 22.53 | 2 | 74.0 | 2.0 | 10.7 | 0.5 |
| 4 0 −2 | 3.8517 | 23.07 | 2 | 83.2 | 2.4 | 9.6 | 0.4 |
| 2 2 −2 | 3.7206 | 23.90 | 4 | 158.8 | 16.2 | 16.0 | 2.2 |
| 1 3 0 | 3.4120 | 26.10 | 4 | 60.7 | 2.0 | 12.6 | 1.1 |
| 3 1 −3 | 3.3411 | 26.66 | 4 | 250.7 | 32.1 | 36.9 | 9.4 |
| 1 3 −1 | 3.3147 | 26.88 | 4 | 47.0 | 1.1 | 2.9 | 0.1 |
| 4 2 −1 | 3.2949 | 27.04 | 4 | 449.4 | 100.0 | 75.0 | 37.9 |
| 5 1 −2 | 3.1035 | 28.74 | 4 | 141.6 | 8.7 | 38.1 | 8.7 |
| 2 2 −3 | 3.0357 | 29.40 | 4 | 90.2 | 3.4 | 6.3 | 0.2 |
| 1 3 −2 | 2.9684 | 30.08 | 4 | 62.5 | 1.5 | 1.8 | 0.0 |
| 0 2 3 | 2.9538 | 30.23 | 4 | 428.0 | 71.5 | 35.2 | 6.8 |
| 3 3 0 | 2.9296 | 30.49 | 4 | 290.5 | 32.4 | 14.7 | 1.2 |
| 4 2 1 | 2.8788 | 31.04 | 4 | 65.5 | 1.6 | 9.3 | 0.5 |
| 4 0 2 | 2.8341 | 31.54 | 2 | 537.7 | 51.5 | 86.6 | 18.9 |
| 1 3 2 | 2.7976 | 31.96 | 4 | 135.6 | 6.4 | 68.8 | 23.2 |
| 5 1 −3 | 2.7800 | 32.17 | 4 | 62.5 | 1.3 | 2.5 | 0.0 |
| 6 0 −2 | 2.7771 | 32.21 | 2 | 59.8 | 0.6 | 22.5 | 1.2 |
| 5 1 1 | 2.7596 | 32.42 | 4 | 27.2 | 0.2 | 48.7 | 11.3 |
| 1 1 −4 | 2.6959 | 33.20 | 4 | 128.4 | 5.3 | 59.4 | 16.1 |
| 6 0 0 | 2.6943 | 33.23 | 2 | 64.9 | 0.7 | 27.0 | 1.7 |
| 3 1 −4 | 2.6760 | 33.46 | 4 | 9.1 | 0.0 | 17.1 | 1.3 |
| 4 0 −4 | 2.6440 | 33.88 | 2 | 262.6 | 10.5 | 98.2 | 21.2 |
| 0 4 0 | 2.6179 | 34.22 | 2 | 134.5 | 2.7 | 68.6 | 10.2 |
| 2 2 3 | 2.5706 | 34.87 | 4 | 83.4 | 2.0 | 17.4 | 1.3 |
| 3 1 3 | 2.5497 | 35.17 | 4 | 173.5 | 8.5 | 81.2 | 27.1 |
| 0 4 1 | 2.5434 | 35.26 | 4 | 37.1 | 0.4 | 31.0 | 3.9 |
| 4 2 2 | 2.4924 | 36.01 | 4 | 64.1 | 1.1 | 120.9 | 57.6 |
| 2 4 0 | 2.4906 | 36.03 | 4 | 64.0 | 1.1 | 2.3 | 0.0 |
| 6 2 −1 | 2.4883 | 36.07 | 4 | 97.4 | 2.5 | 1.7 | 0.0 |
| 2 2 −4 | 2.4834 | 36.14 | 4 | 32.0 | 0.3 | 23.0 | 2.1 |
| 3 3 −3 | 2.4804 | 36.18 | 4 | 99.2 | 2.6 | 62.5 | 15.2 |
| 2 4 −1 | 2.4787 | 36.21 | 4 | 37.7 | 0.4 | 25.7 | 2.6 |
| 6 2 −2 | 2.4534 | 36.60 | 4 | 45.1 | 0.5 | 29.0 | 3.2 |
| 6 2 0 | 2.3957 | 37.51 | 4 | 96.5 | 2.3 | 6.0 | 0.1 |
| 5 1 2 | 2.3891 | 37.62 | 4 | 55.2 | 0.7 | 28.6 | 3.0 |
| 5 3 −2 | 2.3784 | 37.79 | 4 | 183.0 | 8.0 | 166.6 | 100.0 |
| 2 4 1 | 2.3767 | 37.82 | 4 | 202.5 | 9.8 | 24.9 | 2.2 |
| 5 3 0 | 2.3720 | 37.90 | 4 | 77.5 | 1.4 | 9.4 | 0.3 |
| 4 2 −4 | 2.3602 | 38.10 | 4 | 31.2 | 0.2 | 54.0 | 10.4 |
| 7 1 −1 | 2.3549 | 38.19 | 4 | 123.5 | 3.6 | 94.0 | 31.2 |
| 0 4 2 | 2.3529 | 38.22 | 4 | 18.2 | 0.1 | 19.6 | 1.4 |
| 2 4 −2 | 2.3462 | 38.33 | 4 | 60.7 | 0.9 | 57.0 | 11.4 |
| 2 0 4 | 2.3391 | 38.45 | 2 | 185.4 | 4.0 | 152.5 | 40.6 |
| 6 2 −3 | 2.3055 | 39.04 | 4 | 203.8 | 9.3 | 102.7 | 35.8 |
| 7 1 −3 | 2.2371 | 40.28 | 4 | 21.6 | 0.1 | 22.9 | 1.7 |
| 4 4 −1 | 2.2275 | 40.46 | 4 | 75.3 | 1.2 | 27.1 | 2.3 |
| 5 3 1 | 2.2126 | 40.75 | 4 | 116.5 | 2.8 | 77.3 | 18.8 |
| 1 3 −4 | 2.1794 | 41.40 | 4 | 187.0 | 6.9 | 119.5 | 43.7 |
| 4 4 −2 | 2.1652 | 41.68 | 4 | 55.6 | 0.6 | 38.2 | 4.4 |
| 2 4 −3 | 2.1420 | 42.15 | 4 | 18.7 | 0.1 | 22.9 | 1.6 |
| 2 2 4 | 2.1357 | 42.28 | 4 | 81.7 | 1.2 | 49.3 | 7.2 |
| 8 0 −2 | 2.1198 | 42.62 | 2 | 305.0 | 8.6 | 63.8 | 5.9 |
| 0 4 3 | 2.1127 | 42.77 | 4 | 95.3 | 1.7 | 26.5 | 2.0 |
| 3 3 3 | 2.0999 | 43.04 | 4 | 88.2 | 1.4 | 55.9 | 8.9 |
| 5 1 −5 | 2.0734 | 43.62 | 4 | 96.4 | 1.6 | 25.2 | 1.8 |
| 2 2 −5 | 2.0710 | 43.67 | 4 | 162.6 | 4.6 | 105.9 | 31.2 |
| 5 1 3 | 2.0565 | 44.00 | 4 | 63.4 | 0.7 | 20.8 | 1.2 |
| 1 5 −1 | 2.0545 | 44.04 | 4 | 308.9 | 16.3 | 141.9 | 55.3 |
| 4 4 −3 | 2.0309 | 44.58 | 4 | 18.0 | 0.1 | 23.6 | 1.5 |
| 1 1 5 | 2.0087 | 45.10 | 4 | 89.7 | 1.3 | 41.9 | 4.6 |
| 7 3 −1 | 1.9870 | 45.62 | 4 | 11.4 | 0.0 | 54.1 | 7.5 |
| 7 3 −2 | 1.9828 | 45.72 | 4 | 89.3 | 1.3 | 42.6 | 4.7 |
| 8 2 −2 | 1.9649 | 46.16 | 4 | 33.4 | 0.2 | 48.5 | 5.9 |
| 3 5 −1 | 1.9597 | 46.29 | 4 | 102.3 | 1.6 | 20.8 | 1.1 |
| 3 5 0 | 1.9521 | 46.48 | 4 | 65.6 | 0.7 | 32.3 | 2.6 |
| 4 4 2 | 1.9230 | 47.23 | 4 | 189.1 | 5.2 | 31.8 | 2.5 |
| 8 2 −3 | 1.9109 | 47.55 | 4 | 70.2 | 0.7 | 24.3 | 1.4 |
| 4 4 −4 | 1.8603 | 48.92 | 4 | 176.2 | 4.2 | 60.3 | 8.3 |
| 3 5 −3 | 1.8006 | 50.66 | 4 | 247.6 | 7.6 | 60.8 | 8.0 |
| 7 3 −4 | 1.8002 | 50.67 | 4 | 303.2 | 11.4 | 8.0 | 0.1 |
| 0 0 6 | 1.7887 | 51.02 | 2 | 343.4 | 7.2 | 0.3 | 0.0 |
| 6 2 3 | 1.7772 | 51.37 | 4 | 55.3 | 0.4 | 30.0 | 1.9 |
| 8 2 1 | 1.7716 | 51.55 | 4 | 304.0 | 11.0 | 106.5 | 23.8 |
| 9 1 0 | 1.7703 | 51.59 | 4 | 128.2 | 2.0 | 45.8 | 4.4 |
| 1 3 5 | 1.7656 | 51.74 | 4 | 4.4 | 0.0 | 57.4 | 6.9 |
| 6 0 −6 | 1.7627 | 51.83 | 2 | 292.6 | 5.1 | 169.9 | 30.1 |
| 4 4 3 | 1.7458 | 52.36 | 4 | 52.6 | 0.3 | 26.9 | 1.5 |
| 0 6 0 | 1.7453 | 52.38 | 2 | 223.7 | 2.9 | 44.9 | 2.1 |
| 9 1 −4 | 1.7421 | 52.49 | 4 | 78.4 | 0.7 | 27.1 | 1.5 |
| 0 6 1 | 1.7227 | 53.12 | 4 | 20.6 | 0.0 | 24.6 | 1.2 |
| 2 4 −5 | 1.7085 | 53.60 | 4 | 114.7 | 1.4 | 3.3 | 0.0 |
| 0 2 6 | 1.6926 | 54.14 | 4 | 60.9 | 0.4 | 43.8 | 3.7 |
| 5 5 1 | 1.6899 | 54.24 | 4 | 127.2 | 1.7 | 13.3 | 0.3 |
| 7 3 2 | 1.6801 | 54.58 | 4 | 282.0 | 8.3 | 59.3 | 6.7 |
| 8 2 −5 | 1.6767 | 54.70 | 4 | 138.4 | 2.0 | 0.2 | 0.0 |
| 1 5 −4 | 1.6749 | 54.76 | 4 | 44.2 | 0.2 | 30.1 | 1.7 |
| 3 3 −6 | 1.6556 | 55.46 | 4 | 344.5 | 12.0 | 100.8 | 19.0 |
| 3 5 3 | 1.6381 | 56.10 | 4 | 280.1 | 7.7 | 106.0 | 20.6 |
| 10 0 −4 | 1.6247 | 56.60 | 2 | 253.9 | 3.1 | 99.0 | 8.9 |
| 4 2 5 | 1.6093 | 57.20 | 4 | 274.9 | 7.1 | 16.3 | 0.5 |
| 5 3 4 | 1.6053 | 57.35 | 4 | 76.5 | 0.5 | 30.9 | 1.7 |
| 8 4 0 | 1.5996 | 57.57 | 4 | 43.1 | 0.2 | 32.1 | 1.8 |
| 9 3 0 | 1.5971 | 57.67 | 4 | 55.4 | 0.3 | 106.5 | 19.9 |
| 10 2 −1 | 1.5969 | 57.68 | 4 | 135.3 | 1.7 | 31.9 | 1.8 |
| 7 5 −1 | 1.5827 | 58.25 | 4 | 298.5 | 8.1 | 27.5 | 1.3 |
| 0 6 3 | 1.5686 | 58.82 | 4 | 27.7 | 0.1 | 43.8 | 3.3 |
| 10 2 −4 | 1.5517 | 59.53 | 4 | 63.5 | 0.3 | 73.8 | 9.1 |
| 10 2 0 | 1.5446 | 59.83 | 4 | 42.3 | 0.2 | 36.8 | 2.2 |
| 3 1 6 | 1.5424 | 59.92 | 4 | 77.1 | 0.5 | 72.6 | 8.7 |
| 4 2 −7 | 1.5372 | 60.15 | 4 | 214.8 | 3.9 | 42.2 | 2.9 |
| 4 6 −3 | 1.5342 | 60.27 | 4 | 0.6 | 0.0 | 26.0 | 1.1 |
| 6 4 3 | 1.5321 | 60.37 | 4 | 130.1 | 1.4 | 5.1 | 0.0 |
| 8 4 1 | 1.5285 | 60.53 | 4 | 63.6 | 0.3 | 27.3 | 1.2 |
| 2 4 −6 | 1.5233 | 60.75 | 4 | 79.8 | 0.5 | 28.8 | 1.3 |
| 7 1 −7 | 1.4954 | 62.01 | 4 | 168.5 | 2.2 | 4.4 | 0.0 |
| 5 5 −5 | 1.4883 | 62.34 | 4 | 93.1 | 0.7 | 43.8 | 3.0 |
| 4 6 2 | 1.4861 | 62.44 | 4 | 225.4 | 3.9 | 107.6 | 18.0 |
| 11 1 −4 | 1.4841 | 62.54 | 4 | 58.3 | 0.3 | 35.9 | 2.0 |
| 0 4 6 | 1.4769 | 62.88 | 4 | 134.5 | 1.4 | 8.5 | 0.1 |
| 1 7 1 | 1.4698 | 63.22 | 4 | 28.1 | 0.1 | 28.6 | 1.2 |
| 6 6 0 | 1.4648 | 63.45 | 4 | 87.2 | 0.6 | 60.1 | 5.5 |
| 1 5 5 | 1.4638 | 63.50 | 4 | 274.2 | 5.6 | 85.2 | 11.0 |
| 6 4 −6 | 1.4621 | 63.58 | 4 | 21.4 | 0.0 | 58.1 | 5.1 |
| 4 6 −4 | 1.4566 | 63.85 | 4 | 90.4 | 0.6 | 33.3 | 1.7 |
| 6 6 −3 | 1.4434 | 64.51 | 4 | 33.1 | 0.1 | 45.4 | 3.1 |
| 3 7 0 | 1.4415 | 64.61 | 4 | 206.7 | 3.1 | 38.5 | 2.2 |
| 1 3 −7 | 1.4339 | 64.99 | 4 | 59.8 | 0.3 | 37.8 | 2.1 |
| 9 3 2 | 1.4271 | 65.33 | 4 | 77.3 | 0.4 | 30.6 | 1.4 |
| 1 7 2 | 1.4249 | 65.45 | 4 | 204.7 | 2.9 | 74.1 | 8.0 |
| 11 1 −5 | 1.4243 | 65.48 | 4 | 204.7 | 2.9 | 100.2 | 14.6 |
| 3 3 6 | 1.4238 | 65.51 | 4 | 130.6 | 1.2 | 45.2 | 3.0 |
| 9 1 3 | 1.4234 | 65.53 | 4 | 103.8 | 0.8 | 85.6 | 10.6 |
| 4 4 5 | 1.4205 | 65.68 | 4 | 48.0 | 0.2 | 68.7 | 6.8 |
| 6 6 1 | 1.4197 | 65.72 | 4 | 62.4 | 0.3 | 33.2 | 1.6 |
| 8 0 4 | 1.4170 | 65.86 | 2 | 330.7 | 3.8 | 116.7 | 9.8 |
| 11 3 −2 | 1.4124 | 66.10 | 4 | 216.5 | 3.2 | 23.0 | 0.8 |
| 3 5 −6 | 1.3993 | 66.80 | 4 | 85.0 | 0.5 | 47.4 | 3.2 |
| 9 3 −6 | 1.3977 | 66.89 | 4 | 36.7 | 0.1 | 39.7 | 2.2 |
| 12 0 −4 | 1.3886 | 67.39 | 2 | 80.8 | 0.2 | 41.1 | 1.2 |
| 9 5 −3 | 1.3871 | 67.47 | 4 | 87.2 | 0.5 | 85.7 | 10.2 |
| 11 1 1 | 1.3866 | 67.49 | 4 | 174.7 | 2.0 | 43.0 | 2.6 |
| 10 4 −4 | 1.3805 | 67.83 | 4 | 92.3 | 0.6 | 41.3 | 2.4 |
| 2 2 7 | 1.3773 | 68.01 | 4 | 77.6 | 0.4 | 74.3 | 7.6 |
| 3 7 −3 | 1.3771 | 68.02 | 4 | 12.2 | 0.0 | 41.1 | 2.3 |
| 5 7 −1 | 1.3693 | 68.47 | 4 | 65.7 | 0.3 | 40.0 | 2.2 |
| 5 5 4 | 1.3685 | 68.51 | 4 | 22.1 | 0.0 | 43.2 | 2.6 |
| 3 7 2 | 1.3641 | 68.76 | 4 | 119.8 | 0.9 | 49.0 | 3.3 |
| 2 2 −8 | 1.3480 | 69.70 | 4 | 124.6 | 1.0 | 119.2 | 19.0 |
| 8 6 −2 | 1.3474 | 69.74 | 4 | 25.7 | 0.0 | 66.9 | 6.0 |

## Ordering F1-3

DFT's static cell, in P1, has a = 10.022, b = 10.035 and c = 11.124 Å, with α = 74.3°, β = 74.2° and γ = 62.1°. The thermal strain comes from the learned potential's phonons in twelve strained cells. To first order it is the elastic compliance times Σ E·γ/V, where E is a mode's energy with its zero-point part, γ its Grüneisen tensor and V the volume. At 300 K that gives 0.02%, −0.11% and 0.78% along a, b and c. The cell then has a = 10.024, b = 10.024 and c = 11.211 Å, with α = 74.6°, β = 74.6° and γ = 63.0°, which is 1.7% larger in volume. The fractional coordinates are left as DFT's.

### Thermal motion

An atom of mass m has U = Σ E·e·e*/(m·ω²), averaged over the mesh's wave vectors and summed over the branches, where E is a mode's energy with its zero-point part and e the atom's part of its eigenvector. These come from the learned potential's harmonic phonons, on a mesh of 6×6×6. A finite mesh misses a little of the longest waves' motion. At 300 K the distinct sites have the following, in Å², with B = 8π²U for the mean.

| Element and Wyckoff letter | x | y | z | Least U | Middle | Greatest | Mean U | B |
| --- | --- | --- | --- | --- | --- | --- | --- | --- |
| O a | 0.9169 | 0.8874 | 0.0039 | 0.0148 | 0.0311 | 0.0502 | 0.0320 | 2.53 |
| O a | 0.7873 | 0.7692 | 0.8217 | 0.0141 | 0.0287 | 0.0463 | 0.0297 | 2.35 |
| O a | 0.4154 | 0.4435 | 0.6543 | 0.0155 | 0.0247 | 0.0443 | 0.0282 | 2.22 |
| O a | 0.1936 | 0.2588 | 0.1878 | 0.0142 | 0.0304 | 0.0505 | 0.0317 | 2.50 |
| O a | 0.0207 | 0.5683 | 0.1063 | 0.0109 | 0.0167 | 0.0282 | 0.0186 | 1.47 |
| O a | 0.1065 | 0.6378 | 0.7251 | 0.0116 | 0.0172 | 0.0259 | 0.0182 | 1.44 |
| O a | 0.9516 | 0.4515 | 0.8760 | 0.0111 | 0.0228 | 0.0259 | 0.0199 | 1.57 |
| O a | 0.2225 | 0.6943 | 0.9336 | 0.0110 | 0.0175 | 0.0321 | 0.0202 | 1.59 |
| O a | 0.1002 | 0.7656 | 0.1820 | 0.0150 | 0.0243 | 0.0283 | 0.0225 | 1.78 |
| O a | 0.8916 | 0.6066 | 0.6303 | 0.0147 | 0.0234 | 0.0249 | 0.0210 | 1.66 |
| O a | 0.8943 | 0.2279 | 0.8115 | 0.0136 | 0.0217 | 0.0293 | 0.0215 | 1.70 |
| O a | 0.4290 | 0.7382 | 0.0245 | 0.0150 | 0.0234 | 0.0271 | 0.0218 | 1.72 |
| O a | 0.2594 | 0.2019 | 0.6880 | 0.0144 | 0.0268 | 0.0428 | 0.0280 | 2.21 |
| O a | 0.1341 | 0.0724 | 0.4877 | 0.0142 | 0.0332 | 0.0465 | 0.0313 | 2.47 |
| O a | 0.7677 | 0.7921 | 0.3285 | 0.0143 | 0.0350 | 0.0506 | 0.0333 | 2.63 |
| O a | 0.5439 | 0.5678 | 0.8368 | 0.0151 | 0.0328 | 0.0525 | 0.0335 | 2.64 |
| O a | 0.3719 | 0.8834 | 0.7755 | 0.0113 | 0.0200 | 0.0292 | 0.0202 | 1.59 |
| O a | 0.4512 | 0.9575 | 0.3891 | 0.0109 | 0.0212 | 0.0293 | 0.0205 | 1.62 |
| O a | 0.3139 | 0.7643 | 0.5647 | 0.0110 | 0.0151 | 0.0305 | 0.0189 | 1.49 |
| O a | 0.5690 | 0.0208 | 0.6075 | 0.0114 | 0.0155 | 0.0254 | 0.0175 | 1.38 |
| O a | 0.4524 | 0.0797 | 0.8563 | 0.0129 | 0.0212 | 0.0267 | 0.0203 | 1.60 |
| O a | 0.2463 | 0.8820 | 0.3177 | 0.0132 | 0.0213 | 0.0274 | 0.0206 | 1.63 |
| O a | 0.2314 | 0.5777 | 0.4763 | 0.0141 | 0.0224 | 0.0270 | 0.0212 | 1.67 |
| O a | 0.7653 | 0.0959 | 0.6929 | 0.0140 | 0.0230 | 0.0275 | 0.0215 | 1.70 |
| O a | 0.5608 | 0.5399 | 0.3446 | 0.0143 | 0.0293 | 0.0483 | 0.0307 | 2.42 |
| O a | 0.4513 | 0.4200 | 0.1543 | 0.0150 | 0.0274 | 0.0486 | 0.0303 | 2.39 |
| O a | 0.0821 | 0.1399 | 0.9799 | 0.0142 | 0.0305 | 0.0495 | 0.0314 | 2.48 |
| O a | 0.8894 | 0.9160 | 0.5123 | 0.0149 | 0.0253 | 0.0437 | 0.0280 | 2.21 |
| O a | 0.6991 | 0.2238 | 0.4456 | 0.0113 | 0.0176 | 0.0261 | 0.0183 | 1.45 |
| O a | 0.7704 | 0.3051 | 0.0564 | 0.0109 | 0.0166 | 0.0287 | 0.0187 | 1.48 |
| O a | 0.6364 | 0.1113 | 0.2280 | 0.0110 | 0.0180 | 0.0271 | 0.0187 | 1.48 |
| O a | 0.8791 | 0.3811 | 0.2883 | 0.0109 | 0.0222 | 0.0271 | 0.0201 | 1.58 |
| O a | 0.7249 | 0.4460 | 0.5346 | 0.0149 | 0.0234 | 0.0253 | 0.0212 | 1.67 |
| O a | 0.5679 | 0.2340 | 0.9784 | 0.0147 | 0.0243 | 0.0268 | 0.0220 | 1.73 |
| O a | 0.6003 | 0.8975 | 0.1404 | 0.0150 | 0.0251 | 0.0265 | 0.0222 | 1.75 |
| O a | 0.0916 | 0.4522 | 0.3531 | 0.0135 | 0.0223 | 0.0279 | 0.0212 | 1.68 |
| K a | 0.0563 | 0.9427 | 0.7468 | 0.0172 | 0.0192 | 0.0408 | 0.0257 | 2.03 |
| K a | 0.6109 | 0.7255 | 0.5835 | 0.0154 | 0.0199 | 0.0258 | 0.0204 | 1.61 |
| K a | 0.3263 | 0.0067 | 0.0873 | 0.0162 | 0.0168 | 0.0314 | 0.0215 | 1.70 |
| K a | 0.0076 | 0.3263 | 0.5833 | 0.0172 | 0.0174 | 0.0276 | 0.0207 | 1.64 |
| V a | 0.0599 | 0.7347 | 0.0603 | 0.0109 | 0.0124 | 0.0185 | 0.0139 | 1.10 |
| V a | 0.9278 | 0.6220 | 0.7602 | 0.0107 | 0.0125 | 0.0166 | 0.0133 | 1.05 |
| V a | 0.2728 | 0.5996 | 0.6017 | 0.0102 | 0.0129 | 0.0169 | 0.0133 | 1.05 |
| V a | 0.0510 | 0.4115 | 0.2376 | 0.0100 | 0.0128 | 0.0162 | 0.0130 | 1.03 |
| V a | 0.4083 | 0.0514 | 0.7360 | 0.0101 | 0.0123 | 0.0153 | 0.0126 | 0.99 |
| V a | 0.2813 | 0.9236 | 0.4359 | 0.0103 | 0.0122 | 0.0158 | 0.0128 | 1.01 |
| V a | 0.6192 | 0.9332 | 0.2689 | 0.0109 | 0.0129 | 0.0169 | 0.0136 | 1.07 |
| V a | 0.3986 | 0.7154 | 0.8952 | 0.0106 | 0.0135 | 0.0170 | 0.0137 | 1.08 |
| V a | 0.7101 | 0.4046 | 0.4068 | 0.0106 | 0.0127 | 0.0167 | 0.0133 | 1.05 |
| V a | 0.6002 | 0.2726 | 0.1004 | 0.0105 | 0.0124 | 0.0179 | 0.0136 | 1.08 |
| V a | 0.9288 | 0.2758 | 0.9264 | 0.0100 | 0.0123 | 0.0167 | 0.0130 | 1.03 |
| V a | 0.7363 | 0.0582 | 0.5688 | 0.0106 | 0.0123 | 0.0167 | 0.0132 | 1.04 |
| Rb a | 0.9517 | 0.0636 | 0.2502 | 0.0150 | 0.0163 | 0.0416 | 0.0243 | 1.92 |
| Rb a | 0.7175 | 0.6096 | 0.0818 | 0.0142 | 0.0173 | 0.0284 | 0.0200 | 1.58 |
| Rb a | 0.2681 | 0.3776 | 0.9152 | 0.0150 | 0.0165 | 0.0409 | 0.0241 | 1.91 |
| Rb a | 0.3869 | 0.2782 | 0.4199 | 0.0148 | 0.0162 | 0.0395 | 0.0235 | 1.85 |
| Ag a | 0.6396 | 0.3422 | 0.7532 | 0.0178 | 0.0194 | 0.0301 | 0.0224 | 1.77 |
| Ag a | 0.3406 | 0.6420 | 0.2494 | 0.0172 | 0.0185 | 0.0304 | 0.0220 | 1.74 |
| Ag a | 0.6939 | 0.9884 | 0.9169 | 0.0172 | 0.0188 | 0.0303 | 0.0221 | 1.75 |
| Ag a | 0.9910 | 0.6982 | 0.4119 | 0.0171 | 0.0197 | 0.0299 | 0.0222 | 1.76 |

| T (K) | Mean U of O | Mean U of K | Mean U of V | Mean U of Rb | Mean U of Ag |
| --- | --- | --- | --- | --- | --- |
| 0 | 0.0050 | 0.0039 | 0.0020 | 0.0028 | 0.0025 |
| 100 | 0.0095 | 0.0082 | 0.0049 | 0.0081 | 0.0077 |
| 200 | 0.0164 | 0.0150 | 0.0090 | 0.0154 | 0.0149 |
| 300 | 0.0237 | 0.0221 | 0.0133 | 0.0230 | 0.0222 |
| 400 | 0.0312 | 0.0292 | 0.0176 | 0.0305 | 0.0295 |
| 600 | 0.0463 | 0.0436 | 0.0262 | 0.0457 | 0.0442 |
| 900 | 0.0692 | 0.0653 | 0.0392 | 0.0685 | 0.0663 |

### The strongest X-ray line, worked through

For 1 3 1, d = 3.3053 Å, so 2θ = 26.95° and sin θ/λ = 0.1513 per Å. Each element's sum is over its atoms in the calculated cell of 60, and holds their phases and thermal factors.

| Element | f (electrons) | Sum, real part | Imaginary part |
| --- | --- | --- | --- |
| O | 6.45 | −5.041 | −0.047 |
| K | 15.21 | −3.047 | −0.020 |
| V | 18.61 | −8.141 | −0.025 |
| Rb | 31.61 | −2.383 | 0.028 |
| Ag | 41.08 | −3.595 | −0.056 |

Adding f times each sum gives |F| = 453.4 electrons. The line's strength is |F|² times the number of equivalent reflections, 2, times the Lorentz and polarisation factor (1 + cos²2θ)/(sin²θ·cos θ) = 34.0. Neutrons have the same form without the factor 1 + cos²2θ.

### Lines

From 2θ = 3.1° to 70°, 285 distinct reflections reach 1% of the strongest for X-rays or for neutrons. These are the 150 strongest. Reflections that overlap are listed apart.

| h k l | d (Å) | 2θ (°) | Equivalents | X-ray F (electrons) | X-ray strength (strongest = 100) | Neutron F (fm) | Neutron strength (strongest = 100) |
| --- | --- | --- | --- | --- | --- | --- | --- |
| 0 0 1 | 10.6556 | 8.29 | 2 | 23.5 | 3.0 | 3.4 | 0.8 |
| 0 1 0 | 8.8012 | 10.04 | 2 | 33.6 | 4.2 | 4.7 | 1.0 |
| 1 0 0 | 8.8007 | 10.04 | 2 | 36.4 | 4.9 | 5.0 | 1.1 |
| 1 1 0 | 8.1246 | 10.88 | 2 | 91.4 | 26.3 | 14.2 | 7.7 |
| 1 1 1 | 7.7213 | 11.45 | 2 | 33.2 | 3.1 | 6.6 | 1.5 |
| 1 0 1 | 7.4281 | 11.90 | 2 | 58.9 | 9.1 | 10.7 | 3.7 |
| 0 1 1 | 7.4270 | 11.91 | 2 | 60.1 | 9.5 | 11.1 | 3.9 |
| 0 1 −1 | 6.2863 | 14.08 | 2 | 50.8 | 4.8 | 7.2 | 1.2 |
| 1 0 −1 | 6.2852 | 14.08 | 2 | 71.5 | 9.5 | 10.6 | 2.6 |
| 0 0 2 | 5.3278 | 16.63 | 2 | 71.3 | 6.8 | 9.4 | 1.5 |
| 1 1 2 | 5.2696 | 16.81 | 2 | 84.0 | 9.2 | 13.6 | 3.0 |
| 1 −1 0 | 5.2348 | 16.92 | 2 | 93.8 | 11.3 | 13.1 | 2.7 |
| 2 1 1 | 4.9242 | 18.00 | 2 | 68.3 | 5.3 | 9.0 | 1.1 |
| −1 1 1 | 4.6980 | 18.87 | 2 | 71.6 | 5.2 | 10.9 | 1.5 |
| 2 0 1 | 4.3330 | 20.48 | 2 | 66.6 | 3.8 | 10.3 | 1.2 |
| 2 0 2 | 3.7141 | 23.94 | 2 | 155.5 | 15.1 | 15.8 | 2.0 |
| 0 2 2 | 3.7135 | 23.94 | 2 | 159.4 | 15.9 | 16.0 | 2.1 |
| 1 −2 0 | 3.4121 | 26.09 | 2 | 74.7 | 2.9 | 16.3 | 1.8 |
| 2 1 3 | 3.3307 | 26.74 | 2 | 252.3 | 31.5 | 36.8 | 8.9 |
| 1 2 3 | 3.3304 | 26.75 | 2 | 249.5 | 30.8 | 37.3 | 9.1 |
| 3 1 1 | 3.3054 | 26.95 | 2 | 449.6 | 98.3 | 75.7 | 37.1 |
| 1 3 1 | 3.3053 | 26.95 | 2 | 453.4 | 100.0 | 75.5 | 36.9 |
| 3 2 2 | 3.1141 | 28.64 | 2 | 145.1 | 9.0 | 39.1 | 8.8 |
| 2 3 2 | 3.1140 | 28.64 | 2 | 137.4 | 8.1 | 38.7 | 8.6 |
| 1 −1 3 | 2.9394 | 30.38 | 2 | 425.0 | 68.1 | 34.0 | 6.0 |
| −1 1 3 | 2.9389 | 30.39 | 2 | 424.5 | 67.9 | 32.5 | 5.5 |
| 0 3 0 | 2.9337 | 30.44 | 2 | 289.1 | 31.4 | 15.1 | 1.2 |
| 3 0 0 | 2.9336 | 30.45 | 2 | 297.6 | 33.2 | 16.4 | 1.4 |
| 2 2 −2 | 2.8334 | 31.55 | 2 | 534.2 | 99.2 | 84.2 | 34.1 |
| 1 −2 2 | 2.7920 | 32.03 | 2 | 137.0 | 6.3 | 69.3 | 22.5 |
| −2 1 2 | 2.7915 | 32.04 | 2 | 133.7 | 6.0 | 69.7 | 22.7 |
| 2 3 −1 | 2.7675 | 32.32 | 2 | 22.3 | 0.2 | 45.5 | 9.5 |
| 3 2 −1 | 2.7673 | 32.32 | 2 | 30.9 | 0.3 | 48.0 | 10.6 |
| 3 3 0 | 2.7082 | 33.05 | 2 | 65.3 | 1.3 | 26.9 | 3.2 |
| 1 0 4 | 2.6779 | 33.43 | 2 | 129.1 | 5.1 | 60.9 | 16.0 |
| 0 1 4 | 2.6776 | 33.44 | 2 | 127.3 | 5.0 | 60.7 | 15.9 |
| 2 2 4 | 2.6348 | 34.00 | 2 | 265.8 | 20.9 | 97.0 | 39.4 |
| 2 −2 0 | 2.6174 | 34.23 | 2 | 133.1 | 5.2 | 69.1 | 19.8 |
| 1 2 −3 | 2.5417 | 35.28 | 2 | 170.0 | 7.9 | 80.0 | 25.0 |
| 2 1 −3 | 2.5415 | 35.29 | 2 | 176.3 | 8.5 | 80.9 | 25.6 |
| 1 3 −2 | 2.4920 | 36.01 | 2 | 64.1 | 1.1 | 121.8 | 55.8 |
| 3 1 −2 | 2.4917 | 36.02 | 2 | 65.5 | 1.1 | 123.1 | 57.0 |
| 3 0 3 | 2.4760 | 36.25 | 2 | 103.0 | 2.7 | 63.1 | 14.8 |
| 0 3 3 | 2.4757 | 36.26 | 2 | 98.0 | 2.5 | 61.4 | 14.0 |
| 4 1 2 | 2.3830 | 37.72 | 2 | 188.7 | 8.4 | 170.0 | 100.0 |
| 1 4 2 | 2.3829 | 37.72 | 2 | 185.8 | 8.1 | 167.6 | 97.3 |
| 1 −3 1 | 2.3763 | 37.83 | 2 | 204.2 | 9.8 | 25.8 | 2.3 |
| −3 1 1 | 2.3760 | 37.83 | 2 | 200.6 | 9.4 | 24.9 | 2.1 |
| 3 4 1 | 2.3678 | 37.97 | 2 | 122.4 | 3.5 | 93.2 | 29.7 |
| 4 3 1 | 2.3678 | 37.97 | 2 | 130.1 | 3.9 | 92.6 | 29.3 |
| 3 1 4 | 2.3536 | 38.21 | 2 | 26.4 | 0.2 | 51.7 | 9.0 |
| 1 3 4 | 2.3533 | 38.21 | 2 | 30.0 | 0.2 | 53.3 | 9.6 |
| 3 −1 2 | 2.3443 | 38.37 | 2 | 56.0 | 0.7 | 56.4 | 10.7 |
| −1 3 2 | 2.3440 | 38.37 | 2 | 61.9 | 0.9 | 61.4 | 12.6 |
| 1 1 −4 | 2.3262 | 38.68 | 2 | 185.2 | 7.6 | 152.1 | 76.5 |
| 4 2 3 | 2.3098 | 38.96 | 2 | 200.9 | 8.8 | 101.5 | 33.6 |
| 2 4 3 | 2.3096 | 38.97 | 2 | 206.0 | 9.3 | 104.9 | 35.9 |
| 1 4 −1 | 2.2166 | 40.67 | 2 | 114.7 | 2.6 | 75.9 | 17.4 |
| 4 1 −1 | 2.2163 | 40.68 | 2 | 119.0 | 2.8 | 76.4 | 17.6 |
| 2 −1 4 | 2.1698 | 41.59 | 2 | 186.9 | 6.6 | 119.4 | 41.4 |
| −1 2 4 | 2.1694 | 41.60 | 2 | 190.5 | 6.9 | 118.9 | 41.1 |
| 4 0 2 | 2.1665 | 41.65 | 2 | 44.6 | 0.4 | 31.5 | 2.9 |
| 4 4 2 | 2.1313 | 42.38 | 2 | 309.6 | 17.4 | 64.3 | 11.6 |
| 0 2 −4 | 2.1259 | 42.49 | 2 | 81.3 | 1.2 | 48.8 | 6.7 |
| 2 0 −4 | 2.1256 | 42.49 | 2 | 79.3 | 1.1 | 50.1 | 7.0 |
| 0 3 −3 | 2.0954 | 43.14 | 2 | 90.2 | 1.4 | 57.6 | 9.0 |
| 3 0 −3 | 2.0951 | 43.14 | 2 | 89.6 | 1.4 | 55.7 | 8.5 |
| 2 0 5 | 2.0590 | 43.94 | 2 | 161.2 | 4.4 | 105.2 | 29.2 |
| 0 2 5 | 2.0587 | 43.95 | 2 | 159.6 | 4.3 | 105.6 | 29.4 |
| 3 −2 1 | 2.0538 | 44.06 | 2 | 309.1 | 15.9 | 144.8 | 55.0 |
| −2 3 1 | 2.0537 | 44.06 | 2 | 314.1 | 16.4 | 145.1 | 55.2 |
| 0 1 −5 | 1.9959 | 45.40 | 2 | 89.3 | 1.2 | 39.1 | 3.8 |
| 1 0 −5 | 1.9957 | 45.41 | 2 | 91.5 | 1.3 | 38.8 | 3.8 |
| 2 5 1 | 1.9946 | 45.44 | 2 | 15.5 | 0.0 | 56.6 | 8.0 |
| 5 2 1 | 1.9946 | 45.44 | 2 | 10.5 | 0.0 | 52.7 | 6.9 |
| 5 2 2 | 1.9896 | 45.56 | 2 | 85.0 | 1.1 | 39.5 | 3.9 |
| 2 5 2 | 1.9895 | 45.56 | 2 | 67.5 | 0.7 | 37.6 | 3.5 |
| 5 3 2 | 1.9739 | 45.94 | 2 | 38.2 | 0.2 | 50.7 | 6.3 |
| 3 5 2 | 1.9739 | 45.94 | 2 | 35.4 | 0.2 | 48.2 | 5.7 |
| 0 4 −2 | 1.9228 | 47.23 | 2 | 190.7 | 5.2 | 33.3 | 2.6 |
| 4 0 −2 | 1.9225 | 47.24 | 2 | 184.3 | 4.8 | 29.8 | 2.1 |
| 4 0 4 | 1.8570 | 49.01 | 2 | 174.2 | 4.0 | 58.9 | 7.6 |
| 0 4 4 | 1.8567 | 49.02 | 2 | 178.9 | 4.2 | 58.8 | 7.5 |
| 5 2 4 | 1.8018 | 50.62 | 2 | 307.7 | 11.5 | 7.9 | 0.1 |
| 2 5 4 | 1.8017 | 50.62 | 2 | 303.6 | 11.2 | 6.9 | 0.1 |
| 4 −1 3 | 1.7988 | 50.71 | 2 | 247.9 | 7.4 | 63.5 | 8.3 |
| −1 4 3 | 1.7985 | 50.72 | 2 | 245.2 | 7.3 | 63.4 | 8.3 |
| 4 5 0 | 1.7792 | 51.31 | 2 | 124.1 | 1.8 | 47.1 | 4.5 |
| 5 4 0 | 1.7792 | 51.31 | 2 | 133.9 | 2.1 | 47.9 | 4.6 |
| 3 5 −1 | 1.7778 | 51.35 | 2 | 307.4 | 11.1 | 105.6 | 22.6 |
| 5 3 −1 | 1.7777 | 51.36 | 2 | 301.4 | 10.7 | 105.1 | 22.3 |
| 0 0 6 | 1.7759 | 51.41 | 2 | 342.3 | 13.7 | 1.9 | 0.0 |
| 1 −2 5 | 1.7569 | 52.01 | 2 | 3.9 | 0.0 | 56.2 | 6.2 |
| −2 1 5 | 1.7566 | 52.02 | 2 | 2.4 | 0.0 | 57.3 | 6.5 |
| 3 3 6 | 1.7565 | 52.02 | 2 | 290.3 | 9.6 | 168.9 | 56.5 |
| 3 −3 0 | 1.7449 | 52.39 | 2 | 234.4 | 6.2 | 48.3 | 4.6 |
| 2 5 −2 | 1.6827 | 54.49 | 2 | 279.5 | 8.0 | 59.7 | 6.5 |
| 5 2 −2 | 1.6825 | 54.49 | 2 | 289.3 | 8.6 | 62.0 | 7.0 |
| 1 −1 6 | 1.6819 | 54.52 | 2 | 62.0 | 0.4 | 44.3 | 3.6 |
| −1 1 6 | 1.6817 | 54.52 | 2 | 60.2 | 0.4 | 43.6 | 3.5 |
| 3 0 6 | 1.6472 | 55.76 | 2 | 343.6 | 11.5 | 101.0 | 18.0 |
| 0 3 6 | 1.6470 | 55.77 | 2 | 343.0 | 11.5 | 101.0 | 18.0 |
| 1 −4 3 | 1.6358 | 56.18 | 2 | 278.4 | 7.4 | 106.5 | 19.8 |
| −4 1 3 | 1.6356 | 56.19 | 2 | 284.9 | 7.8 | 107.7 | 20.3 |
| 5 5 4 | 1.6308 | 56.37 | 2 | 256.5 | 6.3 | 101.6 | 18.0 |
| 3 6 0 | 1.6036 | 57.42 | 2 | 54.3 | 0.3 | 105.3 | 18.7 |
| 6 3 0 | 1.6035 | 57.42 | 2 | 60.1 | 0.3 | 107.7 | 19.6 |
| 1 3 −5 | 1.6032 | 57.43 | 2 | 273.2 | 6.8 | 14.6 | 0.4 |
| 3 1 −5 | 1.6030 | 57.44 | 2 | 270.0 | 6.6 | 17.3 | 0.5 |
| 1 6 1 | 1.5865 | 58.10 | 2 | 299.7 | 8.0 | 27.1 | 1.2 |
| 6 1 1 | 1.5864 | 58.10 | 2 | 303.6 | 8.2 | 27.8 | 1.3 |
| 3 −3 3 | 1.5663 | 58.92 | 2 | 29.7 | 0.1 | 43.2 | 3.0 |
| −3 3 3 | 1.5660 | 58.93 | 2 | 31.7 | 0.1 | 46.1 | 3.4 |
| 6 4 4 | 1.5571 | 59.30 | 2 | 60.1 | 0.3 | 75.6 | 9.2 |
| 4 6 4 | 1.5570 | 59.30 | 2 | 66.3 | 0.4 | 76.3 | 9.4 |
| 1 2 −6 | 1.5341 | 60.28 | 2 | 76.1 | 0.5 | 72.5 | 8.3 |
| 2 1 −6 | 1.5340 | 60.28 | 2 | 78.1 | 0.5 | 73.9 | 8.6 |
| 3 1 7 | 1.5285 | 60.53 | 2 | 215.7 | 3.8 | 43.5 | 2.9 |
| 1 3 7 | 1.5283 | 60.53 | 2 | 220.6 | 3.9 | 45.7 | 3.3 |
| 1 −5 2 | 1.4859 | 62.45 | 2 | 231.9 | 4.1 | 110.6 | 18.2 |
| −5 1 2 | 1.4857 | 62.46 | 2 | 235.2 | 4.2 | 111.2 | 18.4 |
| 0 6 0 | 1.4669 | 63.35 | 2 | 94.0 | 0.6 | 65.0 | 6.2 |
| 6 0 0 | 1.4668 | 63.36 | 2 | 85.1 | 0.5 | 64.4 | 6.1 |
| 2 −3 5 | 1.4588 | 63.75 | 2 | 273.6 | 5.4 | 86.3 | 10.8 |
| 5 1 6 | 1.4586 | 63.75 | 2 | 16.9 | 0.0 | 60.1 | 5.2 |
| −3 2 5 | 1.4585 | 63.76 | 2 | 274.0 | 5.4 | 90.1 | 11.7 |
| 1 5 6 | 1.4584 | 63.76 | 2 | 18.7 | 0.0 | 62.1 | 5.6 |
| 2 −5 0 | 1.4417 | 64.59 | 2 | 204.2 | 2.9 | 35.6 | 1.8 |
| 5 −2 0 | 1.4417 | 64.59 | 2 | 206.8 | 3.0 | 40.0 | 2.3 |
| 6 5 5 | 1.4285 | 65.26 | 2 | 212.9 | 3.1 | 100.3 | 14.1 |
| 5 6 5 | 1.4285 | 65.26 | 2 | 203.7 | 2.8 | 95.2 | 12.7 |
| 4 5 −3 | 1.4255 | 65.42 | 2 | 106.9 | 0.8 | 85.5 | 10.2 |
| 5 4 −3 | 1.4254 | 65.42 | 2 | 96.4 | 0.6 | 80.5 | 9.0 |
| 3 −4 2 | 1.4240 | 65.50 | 2 | 200.6 | 2.7 | 70.6 | 6.9 |
| −4 3 2 | 1.4238 | 65.51 | 2 | 199.0 | 2.7 | 70.4 | 6.9 |
| 4 7 2 | 1.4191 | 65.75 | 2 | 216.5 | 3.2 | 26.6 | 1.0 |
| 7 4 2 | 1.4191 | 65.75 | 2 | 222.7 | 3.4 | 24.6 | 0.8 |
| 4 4 −4 | 1.4167 | 65.88 | 2 | 327.5 | 7.2 | 115.1 | 18.3 |
| 0 4 −5 | 1.4163 | 65.89 | 2 | 47.8 | 0.2 | 68.2 | 6.4 |
| 4 0 −5 | 1.4161 | 65.91 | 2 | 51.0 | 0.2 | 68.3 | 6.4 |
| 4 −1 6 | 1.3942 | 67.08 | 2 | 89.2 | 0.5 | 48.0 | 3.1 |
| −1 4 6 | 1.3939 | 67.09 | 2 | 85.7 | 0.5 | 48.5 | 3.2 |
| 5 6 −1 | 1.3925 | 67.17 | 2 | 175.1 | 2.0 | 47.3 | 3.0 |
| 6 5 −1 | 1.3925 | 67.17 | 2 | 181.9 | 2.1 | 47.1 | 3.0 |
| 7 2 3 | 1.3906 | 67.27 | 2 | 88.5 | 0.5 | 88.0 | 10.4 |
| 2 7 3 | 1.3905 | 67.28 | 2 | 86.1 | 0.5 | 84.0 | 9.5 |
| 0 2 −7 | 1.3692 | 68.47 | 2 | 77.4 | 0.4 | 71.0 | 6.6 |
| 2 0 −7 | 1.3690 | 68.48 | 2 | 72.0 | 0.3 | 69.6 | 6.3 |
| 7 1 2 | 1.3501 | 69.57 | 2 | 32.4 | 0.1 | 65.4 | 5.5 |
| 1 7 2 | 1.3501 | 69.58 | 2 | 31.2 | 0.1 | 66.9 | 5.7 |

## Ordering F1-11

DFT's static cell, in C2, has a = 17.245, b = 10.375 and c = 11.081 Å, with α = 90.0°, β = 108.7° and γ = 90.0°. The thermal strain comes from the learned potential's phonons in twelve strained cells. To first order it is the elastic compliance times Σ E·γ/V, where E is a mode's energy with its zero-point part, γ its Grüneisen tensor and V the volume. At 300 K that gives −0.28%, 1.46% and 0.32% along a, b and c. The cell then has a = 17.196, b = 10.526 and c = 11.116 Å, with α = 90.0°, β = 108.2° and γ = 90.0°, which is 1.8% larger in volume. The fractional coordinates are left as DFT's.

### Thermal motion

An atom of mass m has U = Σ E·e·e*/(m·ω²), averaged over the mesh's wave vectors and summed over the branches, where E is a mode's energy with its zero-point part and e the atom's part of its eigenvector. These come from the learned potential's harmonic phonons, on a mesh of 6×6×6. A finite mesh misses a little of the longest waves' motion. At 300 K the distinct sites have the following, in Å², with B = 8π²U for the mean.

| Element and Wyckoff letter | x | y | z | Least U | Middle | Greatest | Mean U | B |
| --- | --- | --- | --- | --- | --- | --- | --- | --- |
| O c | 0.5550 | 0.6785 | 0.4096 | 0.0134 | 0.0293 | 0.0442 | 0.0290 | 2.29 |
| O c | 0.6030 | 0.1461 | 0.7659 | 0.0156 | 0.0249 | 0.0512 | 0.0306 | 2.41 |
| O c | 0.4602 | 0.9006 | 0.3097 | 0.0106 | 0.0167 | 0.0268 | 0.0180 | 1.42 |
| O c | 0.3723 | 0.9215 | 0.5323 | 0.0103 | 0.0227 | 0.0276 | 0.0202 | 1.59 |
| O c | 0.5870 | 0.8077 | 0.2203 | 0.0154 | 0.0221 | 0.0235 | 0.0204 | 1.61 |
| O c | 0.2356 | 0.0041 | 0.5989 | 0.0140 | 0.0216 | 0.0334 | 0.0230 | 1.82 |
| O c | 0.3996 | 0.1977 | 0.7311 | 0.0139 | 0.0283 | 0.0473 | 0.0298 | 2.35 |
| O c | 0.2744 | 0.1879 | 0.9338 | 0.0135 | 0.0279 | 0.0465 | 0.0293 | 2.31 |
| O c | 0.4301 | 0.6550 | 0.0956 | 0.0155 | 0.0271 | 0.0499 | 0.0308 | 2.43 |
| O c | 0.7186 | 0.1471 | 0.5734 | 0.0153 | 0.0321 | 0.0613 | 0.0362 | 2.86 |
| O c | 0.7931 | 0.9093 | 0.6469 | 0.0104 | 0.0161 | 0.0315 | 0.0193 | 1.52 |
| O c | 0.8727 | 0.9069 | 0.0252 | 0.0108 | 0.0171 | 0.0303 | 0.0194 | 1.53 |
| O c | 0.7040 | 0.9310 | 0.8713 | 0.0105 | 0.0209 | 0.0257 | 0.0190 | 1.50 |
| O c | 0.4606 | 0.4436 | 0.8062 | 0.0107 | 0.0180 | 0.0263 | 0.0183 | 1.45 |
| O c | 0.4246 | 0.3503 | 0.5512 | 0.0145 | 0.0209 | 0.0261 | 0.0205 | 1.62 |
| O c | 0.7482 | 0.8254 | 0.1231 | 0.0145 | 0.0209 | 0.0243 | 0.0199 | 1.57 |
| O c | 0.5604 | 0.9941 | 0.9332 | 0.0135 | 0.0233 | 0.0303 | 0.0224 | 1.77 |
| O c | 0.0962 | 0.9956 | 0.7254 | 0.0146 | 0.0229 | 0.0279 | 0.0218 | 1.72 |
| K c | 0.6594 | 0.0108 | 0.1690 | 0.0160 | 0.0177 | 0.0263 | 0.0200 | 1.58 |
| K c | 0.1745 | 0.1105 | 0.1640 | 0.0162 | 0.0193 | 0.0343 | 0.0233 | 1.84 |
| V c | 0.5581 | 0.8215 | 0.3480 | 0.0099 | 0.0115 | 0.0178 | 0.0131 | 1.03 |
| V c | 0.6022 | 0.9986 | 0.8190 | 0.0096 | 0.0134 | 0.0162 | 0.0131 | 1.03 |
| V c | 0.3952 | 0.3458 | 0.6796 | 0.0098 | 0.0118 | 0.0170 | 0.0129 | 1.02 |
| V c | 0.7737 | 0.8325 | 0.9917 | 0.0099 | 0.0116 | 0.0169 | 0.0128 | 1.01 |
| V c | 0.9369 | 0.0064 | 0.1507 | 0.0099 | 0.0138 | 0.0169 | 0.0136 | 1.07 |
| V c | 0.7255 | 0.0013 | 0.5184 | 0.0095 | 0.0141 | 0.0169 | 0.0135 | 1.07 |
| Rb c | 0.6658 | 0.7206 | 0.6708 | 0.0145 | 0.0159 | 0.0361 | 0.0222 | 1.75 |
| Rb b | 0.5000 | 0.1188 | 0.5000 | 0.0156 | 0.0162 | 0.0462 | 0.0260 | 2.05 |
| Rb a | 0.5000 | 0.2276 | 0.0000 | 0.0149 | 0.0157 | 0.0379 | 0.0229 | 1.80 |
| Ag c | 0.6642 | 0.3191 | 0.6630 | 0.0163 | 0.0200 | 0.0340 | 0.0235 | 1.85 |
| Ag b | 0.5000 | 0.5159 | 0.5000 | 0.0150 | 0.0191 | 0.0297 | 0.0213 | 1.68 |
| Ag a | 0.5000 | 0.8042 | 0.0000 | 0.0165 | 0.0206 | 0.0285 | 0.0219 | 1.73 |

| T (K) | Mean U of O | Mean U of K | Mean U of V | Mean U of Rb | Mean U of Ag |
| --- | --- | --- | --- | --- | --- |
| 0 | 0.0050 | 0.0039 | 0.0020 | 0.0028 | 0.0026 |
| 100 | 0.0095 | 0.0081 | 0.0049 | 0.0082 | 0.0078 |
| 200 | 0.0164 | 0.0147 | 0.0089 | 0.0157 | 0.0151 |
| 300 | 0.0238 | 0.0216 | 0.0131 | 0.0233 | 0.0225 |
| 400 | 0.0313 | 0.0287 | 0.0174 | 0.0310 | 0.0299 |
| 600 | 0.0464 | 0.0428 | 0.0259 | 0.0464 | 0.0448 |
| 900 | 0.0693 | 0.0640 | 0.0388 | 0.0695 | 0.0672 |

### The strongest X-ray line, worked through

For 4 2 −1, d = 3.3234 Å, so 2θ = 26.80° and sin θ/λ = 0.1504 per Å. Each element's sum is over its atoms in the calculated cell of 60, and holds their phases and thermal factors.

| Element | f (electrons) | Sum, real part | Imaginary part |
| --- | --- | --- | --- |
| O | 6.46 | −4.458 | −2.759 |
| K | 15.23 | −2.206 | −2.086 |
| V | 18.64 | −6.980 | −4.087 |
| Rb | 31.65 | −2.761 | 0.012 |
| Ag | 41.13 | −2.911 | −2.243 |

Adding f times each sum gives |F| = 455.1 electrons. The line's strength is |F|² times the number of equivalent reflections, 4, times the Lorentz and polarisation factor (1 + cos²2θ)/(sin²θ·cos θ) = 34.4. Neutrons have the same form without the factor 1 + cos²2θ.

### Lines

From 2θ = 3.1° to 70°, 125 distinct reflections reach 1% of the strongest for X-rays or for neutrons. Reflections that overlap are listed apart.

| h k l | d (Å) | 2θ (°) | Equivalents | X-ray F (electrons) | X-ray strength (strongest = 100) | Neutron F (fm) | Neutron strength (strongest = 100) |
| --- | --- | --- | --- | --- | --- | --- | --- |
| 0 0 1 | 10.5607 | 8.37 | 2 | 46.2 | 5.6 | 6.1 | 1.2 |
| 1 1 0 | 8.8486 | 9.99 | 4 | 26.5 | 2.6 | 3.1 | 0.4 |
| 2 0 0 | 8.1685 | 10.82 | 2 | 55.0 | 4.7 | 8.9 | 1.5 |
| 2 0 −1 | 7.7346 | 11.43 | 2 | 55.4 | 4.3 | 9.4 | 1.5 |
| 1 1 −1 | 7.4290 | 11.90 | 4 | 61.5 | 9.7 | 11.4 | 4.1 |
| 2 0 1 | 5.6622 | 15.64 | 2 | 93.4 | 6.4 | 13.9 | 1.8 |
| 0 0 2 | 5.2803 | 16.78 | 2 | 47.5 | 1.4 | 6.5 | 0.3 |
| 0 2 0 | 5.2632 | 16.83 | 2 | 120.9 | 9.3 | 16.8 | 2.2 |
| 2 0 −2 | 5.2431 | 16.90 | 2 | 82.4 | 4.3 | 13.1 | 1.4 |
| 3 1 0 | 4.8368 | 18.33 | 4 | 61.4 | 4.0 | 11.5 | 1.8 |
| 0 2 1 | 4.7106 | 18.82 | 4 | 39.4 | 1.6 | 6.6 | 0.6 |
| 4 0 −1 | 4.2859 | 20.71 | 2 | 88.9 | 3.3 | 15.6 | 1.3 |
| 2 2 −2 | 3.7145 | 23.94 | 4 | 176.6 | 19.1 | 18.5 | 2.8 |
| 0 0 3 | 3.5202 | 25.28 | 2 | 81.0 | 1.8 | 7.0 | 0.2 |
| 1 3 −1 | 3.3274 | 26.77 | 4 | 72.3 | 2.5 | 6.4 | 0.3 |
| 4 2 −1 | 3.3234 | 26.80 | 4 | 455.1 | 100.0 | 76.7 | 38.2 |
| 3 1 −3 | 3.3173 | 26.85 | 4 | 250.9 | 30.3 | 38.6 | 9.6 |
| 1 3 1 | 3.2016 | 27.84 | 4 | 47.4 | 1.0 | 8.6 | 0.4 |
| 5 1 −2 | 3.1254 | 28.54 | 4 | 142.1 | 8.5 | 38.8 | 8.7 |
| 3 3 0 | 2.9495 | 30.28 | 4 | 301.6 | 33.9 | 18.2 | 1.7 |
| 0 2 3 | 2.9261 | 30.53 | 4 | 423.8 | 65.7 | 31.7 | 5.1 |
| 4 0 2 | 2.8311 | 31.58 | 2 | 536.4 | 48.9 | 83.2 | 16.5 |
| 1 3 2 | 2.7943 | 32.00 | 4 | 130.1 | 5.6 | 70.8 | 23.3 |
| 5 1 1 | 2.7761 | 32.22 | 4 | 26.3 | 0.2 | 47.4 | 10.3 |
| 6 0 0 | 2.7228 | 32.87 | 2 | 75.2 | 0.9 | 29.3 | 1.9 |
| 1 1 −4 | 2.6560 | 33.72 | 4 | 126.2 | 4.7 | 64.5 | 17.5 |
| 0 4 0 | 2.6316 | 34.04 | 2 | 132.6 | 2.5 | 72.1 | 10.8 |
| 4 0 −4 | 2.6215 | 34.18 | 2 | 272.4 | 10.6 | 95.1 | 18.6 |
| 0 4 1 | 2.5535 | 35.12 | 4 | 23.5 | 0.1 | 16.2 | 1.0 |
| 3 1 3 | 2.5318 | 35.43 | 4 | 180.5 | 8.6 | 77.0 | 22.8 |
| 4 2 2 | 2.4933 | 35.99 | 4 | 87.5 | 2.0 | 126.1 | 59.4 |
| 2 4 −1 | 2.4913 | 36.02 | 4 | 25.4 | 0.2 | 21.5 | 1.7 |
| 3 3 −3 | 2.4763 | 36.25 | 4 | 109.2 | 3.0 | 60.9 | 13.7 |
| 6 2 0 | 2.4184 | 37.15 | 4 | 115.7 | 3.2 | 4.2 | 0.1 |
| 5 3 −2 | 2.3934 | 37.55 | 4 | 190.2 | 8.4 | 170.1 | 100.0 |
| 2 4 1 | 2.3864 | 37.66 | 4 | 208.7 | 10.1 | 23.1 | 1.8 |
| 7 1 −1 | 2.3820 | 37.74 | 4 | 136.7 | 4.3 | 91.5 | 28.7 |
| 2 4 −2 | 2.3520 | 38.24 | 4 | 59.0 | 0.8 | 60.3 | 12.2 |
| 4 2 −4 | 2.3466 | 38.33 | 4 | 71.8 | 1.1 | 55.6 | 10.3 |
| 6 2 −3 | 2.3153 | 38.87 | 4 | 210.2 | 9.5 | 106.8 | 37.1 |
| 2 0 4 | 2.3100 | 38.96 | 2 | 187.7 | 3.8 | 154.6 | 38.7 |
| 7 1 −3 | 2.2512 | 40.02 | 4 | 29.6 | 0.2 | 22.5 | 1.6 |
| 4 4 −1 | 2.2426 | 40.18 | 4 | 93.8 | 1.8 | 28.0 | 2.4 |
| 5 3 1 | 2.2252 | 40.51 | 4 | 115.6 | 2.6 | 75.3 | 17.1 |
| 4 4 −2 | 2.1756 | 41.47 | 4 | 36.8 | 0.3 | 24.6 | 1.8 |
| 1 3 −4 | 2.1619 | 41.75 | 4 | 192.4 | 6.8 | 118.5 | 40.1 |
| 8 0 −2 | 2.1430 | 42.13 | 2 | 323.3 | 9.4 | 70.1 | 6.9 |
| 2 2 4 | 2.1153 | 42.71 | 4 | 103.9 | 1.9 | 57.0 | 8.9 |
| 0 4 3 | 2.1077 | 42.87 | 4 | 102.2 | 1.8 | 31.7 | 2.7 |
| 3 3 3 | 2.0933 | 43.18 | 4 | 101.5 | 1.8 | 54.8 | 8.1 |
| 1 5 −1 | 2.0641 | 43.83 | 4 | 311.5 | 16.0 | 146.3 | 56.1 |
| 7 1 −4 | 2.0639 | 43.83 | 4 | 84.1 | 1.2 | 5.6 | 0.1 |
| 5 1 −5 | 2.0568 | 43.99 | 4 | 92.6 | 1.4 | 28.6 | 2.1 |
| 2 2 −5 | 2.0453 | 44.25 | 4 | 152.5 | 3.8 | 102.9 | 27.3 |
| 7 3 −1 | 2.0062 | 45.16 | 4 | 56.4 | 0.5 | 56.8 | 8.0 |
| 8 2 −2 | 1.9847 | 45.67 | 4 | 70.4 | 0.7 | 54.0 | 7.1 |
| 1 1 5 | 1.9802 | 45.78 | 4 | 88.1 | 1.2 | 34.7 | 2.9 |
| 3 5 0 | 1.9636 | 46.19 | 4 | 98.1 | 1.4 | 37.2 | 3.3 |
| 4 4 2 | 1.9275 | 47.11 | 4 | 190.2 | 5.1 | 36.5 | 3.1 |
| 6 0 3 | 1.8874 | 48.17 | 2 | 94.7 | 0.6 | 34.5 | 1.3 |
| 4 4 −4 | 1.8572 | 49.01 | 4 | 176.9 | 4.0 | 57.0 | 7.0 |
| 6 4 −3 | 1.8416 | 49.45 | 4 | 74.4 | 0.7 | 23.5 | 1.2 |
| 9 1 −3 | 1.8396 | 49.51 | 4 | 58.6 | 0.4 | 28.2 | 1.7 |
| 3 1 −6 | 1.8245 | 49.95 | 4 | 78.4 | 0.8 | 25.4 | 1.4 |
| 7 3 −4 | 1.8049 | 50.53 | 4 | 311.6 | 11.6 | 6.0 | 0.1 |
| 3 5 −3 | 1.8034 | 50.57 | 4 | 242.2 | 7.0 | 65.8 | 8.9 |
| 9 1 0 | 1.7888 | 51.01 | 4 | 126.9 | 1.9 | 50.8 | 5.2 |
| 8 2 1 | 1.7851 | 51.13 | 4 | 315.3 | 11.6 | 109.5 | 24.2 |
| 6 2 3 | 1.7766 | 51.39 | 4 | 70.9 | 0.6 | 37.6 | 2.8 |
| 5 1 4 | 1.7718 | 51.54 | 4 | 32.1 | 0.1 | 28.2 | 1.6 |
| 0 0 6 | 1.7601 | 51.91 | 2 | 350.7 | 6.9 | 5.6 | 0.0 |
| 0 6 0 | 1.7544 | 52.09 | 2 | 239.6 | 3.2 | 49.7 | 2.4 |
| 1 3 5 | 1.7481 | 52.29 | 4 | 44.8 | 0.2 | 61.2 | 7.3 |
| 6 0 −6 | 1.7477 | 52.30 | 2 | 286.3 | 4.5 | 168.3 | 27.6 |
| 5 5 1 | 1.6992 | 53.92 | 4 | 123.3 | 1.6 | 11.7 | 0.3 |
| 2 4 −5 | 1.6967 | 54.00 | 4 | 125.6 | 1.6 | 6.9 | 0.1 |
| 7 3 2 | 1.6871 | 54.33 | 4 | 306.3 | 9.5 | 66.2 | 8.0 |
| 8 2 −5 | 1.6777 | 54.66 | 4 | 150.8 | 2.3 | 6.6 | 0.1 |
| 1 5 −4 | 1.6705 | 54.92 | 4 | 83.7 | 0.7 | 34.9 | 2.2 |
| 0 2 6 | 1.6692 | 54.96 | 4 | 93.1 | 0.9 | 48.2 | 4.2 |
| 8 4 −2 | 1.6617 | 55.23 | 4 | 74.9 | 0.5 | 25.2 | 1.1 |
| 3 3 −6 | 1.6383 | 56.09 | 4 | 338.3 | 10.8 | 99.2 | 17.1 |
| 3 5 3 | 1.6382 | 56.10 | 4 | 290.3 | 8.0 | 109.8 | 21.0 |
| 10 0 −4 | 1.6365 | 56.16 | 2 | 274.6 | 3.5 | 106.1 | 9.8 |
| 10 2 −1 | 1.6147 | 56.99 | 4 | 153.6 | 2.1 | 32.7 | 1.8 |
| 9 3 0 | 1.6123 | 57.08 | 4 | 64.8 | 0.4 | 106.8 | 19.3 |
| 4 2 5 | 1.5960 | 57.72 | 4 | 279.0 | 6.9 | 16.7 | 0.5 |
| 7 5 −1 | 1.5955 | 57.74 | 4 | 310.6 | 8.5 | 27.9 | 1.3 |
| 0 6 3 | 1.5702 | 58.76 | 4 | 33.2 | 0.1 | 45.3 | 3.3 |
| 10 2 −4 | 1.5627 | 59.07 | 4 | 82.2 | 0.6 | 75.9 | 9.2 |
| 8 4 1 | 1.5392 | 60.06 | 4 | 68.8 | 0.4 | 28.4 | 1.3 |
| 6 4 3 | 1.5337 | 60.30 | 4 | 128.1 | 1.3 | 13.5 | 0.3 |
| 3 1 6 | 1.5238 | 60.73 | 4 | 77.4 | 0.5 | 77.5 | 9.2 |
| 4 2 −7 | 1.5178 | 61.00 | 4 | 225.8 | 4.0 | 49.7 | 3.8 |
| 4 6 2 | 1.4913 | 62.20 | 4 | 236.8 | 4.2 | 109.6 | 17.8 |
| 5 5 −5 | 1.4858 | 62.46 | 4 | 90.9 | 0.6 | 41.8 | 2.6 |
| 7 1 −7 | 1.4831 | 62.58 | 4 | 174.2 | 2.2 | 5.2 | 0.0 |
| 6 6 0 | 1.4748 | 62.98 | 4 | 88.6 | 0.6 | 65.9 | 6.3 |
| 0 4 6 | 1.4630 | 63.54 | 4 | 136.2 | 1.3 | 14.2 | 0.3 |
| 4 6 −4 | 1.4580 | 63.78 | 4 | 100.9 | 0.7 | 35.7 | 1.8 |
| 1 5 5 | 1.4561 | 63.88 | 4 | 267.6 | 5.1 | 89.0 | 11.3 |
| 6 4 −6 | 1.4559 | 63.89 | 4 | 25.6 | 0.0 | 65.3 | 6.1 |
| 6 6 −3 | 1.4504 | 64.16 | 4 | 37.0 | 0.1 | 46.3 | 3.0 |
| 3 7 0 | 1.4495 | 64.20 | 4 | 200.6 | 2.8 | 34.4 | 1.7 |
| 11 1 −5 | 1.4322 | 65.07 | 4 | 219.5 | 3.3 | 102.0 | 14.5 |
| 1 7 2 | 1.4299 | 65.19 | 4 | 194.7 | 2.6 | 70.8 | 7.0 |
| 11 3 −2 | 1.4274 | 65.32 | 4 | 235.0 | 3.7 | 27.4 | 1.0 |
| 9 1 3 | 1.4272 | 65.33 | 4 | 100.5 | 0.7 | 84.8 | 9.9 |
| 10 4 −1 | 1.4259 | 65.40 | 4 | 47.7 | 0.2 | 33.3 | 1.5 |
| 1 3 −7 | 1.4156 | 65.93 | 4 | 74.1 | 0.4 | 38.4 | 2.0 |
| 8 0 4 | 1.4156 | 65.94 | 2 | 335.4 | 3.7 | 113.8 | 8.8 |
| 4 4 5 | 1.4130 | 66.07 | 4 | 59.8 | 0.2 | 67.0 | 6.1 |
| 3 3 6 | 1.4102 | 66.22 | 4 | 143.2 | 1.3 | 44.8 | 2.7 |
| 11 1 1 | 1.3987 | 66.83 | 4 | 197.0 | 2.5 | 54.4 | 4.0 |
| 9 3 −6 | 1.3974 | 66.90 | 4 | 28.9 | 0.1 | 37.2 | 1.9 |
| 9 5 −3 | 1.3974 | 66.90 | 4 | 95.9 | 0.6 | 90.8 | 11.0 |
| 3 5 −6 | 1.3908 | 67.27 | 4 | 96.5 | 0.6 | 51.2 | 3.5 |
| 10 4 −4 | 1.3897 | 67.32 | 4 | 98.2 | 0.6 | 43.0 | 2.5 |
| 10 2 2 | 1.3881 | 67.41 | 4 | 74.7 | 0.4 | 28.3 | 1.1 |
| 3 7 −3 | 1.3814 | 67.79 | 4 | 47.8 | 0.1 | 46.0 | 2.8 |
| 9 5 0 | 1.3748 | 68.16 | 4 | 82.1 | 0.4 | 30.9 | 1.2 |
| 5 5 4 | 1.3670 | 68.60 | 4 | 52.1 | 0.2 | 51.9 | 3.5 |
| 5 7 −2 | 1.3664 | 68.63 | 4 | 107.1 | 0.7 | 33.8 | 1.5 |
| 2 2 7 | 1.3594 | 69.03 | 4 | 73.6 | 0.3 | 70.1 | 6.3 |
| 8 6 −2 | 1.3575 | 69.14 | 4 | 35.0 | 0.1 | 64.6 | 5.3 |

## Limits

As a test, six supercells were drawn from the harmonic phonons' own distribution of displacements, with zero-point motion. This is the rms force that the harmonic constants miss in them, as a share of the whole, at the first of 100, 300 and 600 K where it passes 40%. The test's supercell is smaller than the phonons', and has harmonic constants of its own. A large share need not shift an element's mean frequency much.

| T (K) | All atoms of ordering F1-1 | O | K | V | Rb | Ag |
| --- | --- | --- | --- | --- | --- | --- |
| 300 | 31% | 34% | 38% | 27% | 39% | 58% |
| 600 | 46% | 51% | 48% | 38% | 51% | 73% |

| T (K) | All atoms of ordering F1-3 | O | K | V | Rb | Ag |
| --- | --- | --- | --- | --- | --- | --- |
| 300 | 29% | 32% | 45% | 24% | 41% | 51% |
| 600 | 45% | 50% | 59% | 36% | 52% | 68% |

| T (K) | All atoms of ordering F1-11 | O | K | V | Rb | Ag |
| --- | --- | --- | --- | --- | --- | --- |
| 300 | 31% | 35% | 38% | 26% | 38% | 54% |
| 600 | 46% | 52% | 52% | 36% | 55% | 76% |

Texture, absorption, anomalous scattering and diffuse scattering are left out. Each ordering is periodic, so lines that come only from its order would be weaker, broader or absent in a disordered sample. With the force constants interpolated between the supercell's own wave vectors, ordering F1-3 has imaginary modes down to 0.46i THz, which are left out of any sum that meets them. At q = (−1/7, −1/7, −1/7) in the conventional cell's reciprocal axes, interpolation gives 0.46i THz, and a supercell that holds that wave vector gives 0.35 THz. So that mode is an artefact of the interpolation. False softness tends to overstate the atoms' thermal motion, and makes other values that hang on the lowest modes less sure. In ordering F1-1 46% of the rms force at 600 K isn't harmonic, so its values at that temperature and above are rough. For Ag in ordering F1-1 58% of the rms force isn't harmonic at 300 K, so that element's motion is rough from there. In ordering F1-3 45% of the rms force at 600 K isn't harmonic, so its values at that temperature and above are rough. For Ag in ordering F1-3 51% of the rms force isn't harmonic at 300 K, so that element's motion is rough from there. In ordering F1-11 46% of the rms force at 600 K isn't harmonic, so its values at that temperature and above are rough. For Ag in ordering F1-11 54% of the rms force isn't harmonic at 300 K, so that element's motion is rough from there. No separate long-range electric term is added to the phonons, so the splitting of longitudinal from transverse optical modes is missing at Γ and rough near it.
